# The orderings of RbMg2Tl4HgI10 on framework F2

The nominal charges in RbMg2Tl4HgI10 are Rb +1, Mg +2, Tl +1, Hg +1 and I -1. This lists ways in which its elements can be arranged on one framework, each relaxed, atoms and cell together. These energies come from a learned interatomic potential, not from DFT, and are for static structures at zero pressure.

Framework F2 was taken from state S11. In its cell of 36 atoms, Rb and Hg share sites, which gives 6 arrangements. With the shared sites taken as alike it has space group P1, and 1 symmetry operations map the cell on itself. Symmetry leaves 6 distinct ones, and all were relaxed. In 5 the atoms left the framework as they relaxed.

The mean cell, in Å and degrees: a 4.448, b 13.631, c 22.090, α 94.4, β 90.2, γ 90.3
Its other atoms, in fractional coordinates:
Mg 0.492 0.723 0.863
Mg 0.502 0.195 0.657
Mg 0.505 0.287 0.156
Mg 0.499 0.808 0.354
Tl 0.999 0.892 0.031
Tl 0.999 0.131 0.986
Tl 0.000 0.107 0.421
Tl 0.008 0.474 0.315
Tl 0.001 0.966 0.200
Tl 0.000 0.607 0.113
Tl 0.998 0.047 0.824
Tl 0.999 0.419 0.915
I 0.500 0.309 0.399
I 0.500 0.791 0.121
I 0.482 0.689 0.603
I 0.498 0.231 0.893
I 0.998 0.742 0.273
I 0.502 0.003 0.315
I 0.503 0.489 0.201
I 0.008 0.239 0.235
I 0.003 0.258 0.728
I 0.496 0.007 0.712
I 0.495 0.520 0.819
I 0.991 0.771 0.783
I 0.004 0.864 0.440
I 0.507 0.619 0.403
I 0.501 0.091 0.101
I 0.003 0.342 0.068
I 0.503 0.089 0.544
I 0.495 0.376 0.598
I 0.497 0.923 0.916
I 0.996 0.676 0.952
The shared sites:
1 0.992 0.901 0.600
2 0.992 0.531 0.693
3 0.823 0.427 0.479
4 0.179 0.569 0.517

Each line gives the elements on the shared sites in that order, the space group before relaxing if it isn't P1, the number of arrangements that symmetry makes the same as this one, the relaxed volume in Å³/atom, and the energy in meV per atom above the lowest state of RbMg2Tl4HgI10 that the search found. 

Rb Hg Hg Rb, ×1, 38.02, +37.1, left the framework
Rb Rb Hg Hg, ×1, 37.08, +4.2
Rb Hg Rb Hg, ×1, 37.60, +26.8, left the framework
Hg Rb Hg Rb, ×1, 38.45, +28.0, left the framework
Hg Hg Rb Rb, ×1, 37.89, +34.6, left the framework
Hg Rb Rb Hg, ×1, 37.51, +26.3, left the framework

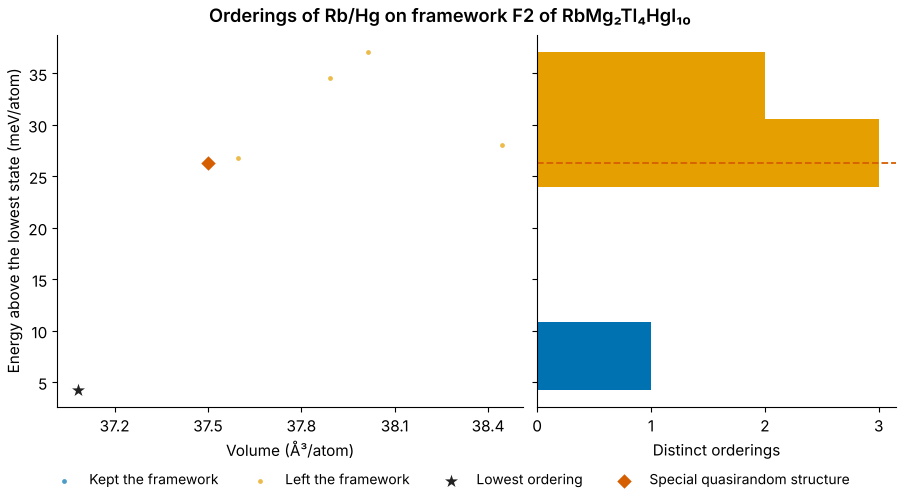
The 6 distinct orderings of Rb/Hg in the 36-atom cell of framework F2 lie from +4.2 to +37.1 meV/atom once relaxed. The special quasirandom structure lies at +26.3. The mean over all arrangements is +26.2. In 5 the atoms left the framework.
